# Absorption with the atoms in motion: Cr2Se2O7, polymorph S1

The nominal charges in Cr2Se2O7 are Cr +3, Se +4 and O -2.

## Absorption with the atoms in motion, of Cr2Se2O7 in polymorph S1

Structure: S1 (P-1), 22 atoms
Spins: collinear, with opposed sublattices (Cr↑, Cr↓, Cr↑, Cr↓), held fully ordered at every temperature; U − J: Cr 2.2 eV, from the calculation of the Hubbard U

Displacing a supercell's atoms lets light drive transitions that the static crystal forbids, by momentum or by symmetry, and it shifts and smears the allowed ones. So the independent-particle spectrum of the main supercell of 88 atoms, from the calculation of the gap against temperature, is compared at rest and as displaced for 300 K. Each is VASP's, in r²SCAN+rVV10+U at the held density, on a 3×3×2 mesh of 9 distinct wave vectors, with Gaussians of 0.1 eV. It is used up to 5.74 eV, within which the empty bands cover every transition. The density comes from one wave vector and the mesh need not have the crystal's symmetry, so directions that should be alike can differ a little.

### At rest

The least gap on the mesh is 2.9529 eV. VASP printed these diagonal components:

```
  frequency dependent IMAGINARY DIELECTRIC FUNCTION (independent particle, no local field effects) density-density
     E(ev)      X         Y         Z
    2.000000    0.000000    0.000000    0.000000
    2.100000    0.000000    0.000000    0.000000
    2.200000    0.000000    0.000000    0.000000
    2.300000    0.000000    0.000000    0.000000
    2.400000    0.000000    0.000000    0.000000
    2.500000    0.000000    0.000000    0.000000
    2.600000    0.000000    0.000000    0.000000
    2.700000    0.000000    0.000000    0.000000
    2.800000    0.000018    0.000106    0.000109
    2.900000    0.000898    0.004913    0.005818
    3.000000    0.010758    0.043232    0.055940
    3.100000    0.045184    0.115295    0.155818
    3.200000    0.089804    0.140695    0.224419
    3.300000    0.132045    0.146599    0.275767
    3.400000    0.170294    0.181175    0.355943
    3.500000    0.202370    0.194623    0.346688
    3.600000    0.314449    0.274283    0.449880
    3.700000    0.483208    0.432544    0.740362
    3.800000    0.618806    0.535629    0.972025
    3.900000    0.686313    0.651965    1.136185
    4.000000    0.881492    0.682047    1.186557
    4.100000    1.120414    0.837561    1.369880
    4.200000    1.193233    1.150288    1.638851
    4.300000    1.316127    1.501781    2.242339
    4.400000    1.360682    1.889104    2.543759
    4.500000    1.467762    2.045031    2.558767
    4.600000    1.589694    1.817109    2.653588
    4.700000    1.795072    2.144887    3.046760
    4.800000    2.125934    2.827170    3.589783
    4.900000    2.191137    3.146122    3.570598
    5.000000    2.388561    3.351019    3.706332
    5.100000    2.779869    3.564599    3.853655
    5.200000    2.953474    3.866184    3.957082
    5.300000    3.315996    4.172736    4.399515
    5.400000    3.588350    4.567095    4.839083
    5.500000    3.853655    4.901740    5.236934
    5.600000    4.219827    4.853525    5.165337
    5.700000    4.676496    5.228699    4.988500
```

### At 300 K, pattern 1, forward

The least gap on the mesh is 2.4456 eV. VASP printed these diagonal components:

```
  frequency dependent IMAGINARY DIELECTRIC FUNCTION (independent particle, no local field effects) density-density
     E(ev)      X         Y         Z
    2.000000    0.000000    0.000000    0.000000
    2.100000    0.000000    0.000000    0.000000
    2.200000    0.000000    0.000000    0.000000
    2.300000    0.000004    0.000015    0.000004
    2.400000    0.000306    0.001210    0.000402
    2.500000    0.003502    0.014075    0.005636
    2.600000    0.008946    0.029682    0.019209
    2.700000    0.018199    0.035523    0.034754
    2.800000    0.047214    0.062392    0.077740
    2.900000    0.085934    0.094401    0.141802
    3.000000    0.118101    0.131992    0.181769
    3.100000    0.199749    0.207415    0.282527
    3.200000    0.289110    0.299980    0.433096
    3.300000    0.357254    0.359013    0.545399
    3.400000    0.492525    0.445232    0.684572
    3.500000    0.621092    0.536171    0.931902
    3.600000    0.730072    0.576554    1.096502
    3.700000    0.814766    0.686234    1.253192
    3.800000    0.914708    0.863089    1.456762
    3.900000    0.993681    1.039231    1.589539
    4.000000    1.098386    1.184085    1.743899
    4.100000    1.251524    1.276672    1.843093
    4.200000    1.399906    1.470664    2.051167
    4.300000    1.505365    1.680647    2.309818
    4.400000    1.616922    1.830258    2.578999
    4.500000    1.749659    2.037362    2.855756
    4.600000    1.874783    2.278546    3.043761
    4.700000    2.057712    2.453336    3.222759
    4.800000    2.307904    2.700948    3.415191
    4.900000    2.609309    3.020848    3.504628
    5.000000    2.907925    3.481019    3.592362
    5.100000    3.150732    3.876155    3.769740
    5.200000    3.406231    4.061123    4.045049
    5.300000    3.638925    4.207220    4.336909
    5.400000    3.812932    4.386329    4.592096
    5.500000    3.943231    4.561475    4.668807
    5.600000    4.164401    4.766083    4.687379
    5.700000    4.440044    5.047962    4.856195
```

### At 300 K, pattern 1, reversed

The least gap on the mesh is 2.3556 eV. VASP printed these diagonal components:

```
  frequency dependent IMAGINARY DIELECTRIC FUNCTION (independent particle, no local field effects) density-density
     E(ev)      X         Y         Z
    2.000000    0.000000    0.000000    0.000000
    2.100000    0.000000    0.000000    0.000000
    2.200000    0.000004    0.000060    0.000030
    2.300000    0.000136    0.001774    0.000788
    2.400000    0.001936    0.011092    0.004154
    2.500000    0.010984    0.040176    0.016210
    2.600000    0.017940    0.074896    0.034579
    2.700000    0.024225    0.081958    0.069071
    2.800000    0.057211    0.129453    0.149068
    2.900000    0.083154    0.180538    0.170098
    3.000000    0.119172    0.234112    0.247485
    3.100000    0.182386    0.289121    0.338007
    3.200000    0.226426    0.318183    0.423897
    3.300000    0.320301    0.357953    0.550378
    3.400000    0.489090    0.441275    0.769320
    3.500000    0.602665    0.561264    0.966994
    3.600000    0.652950    0.738812    1.100860
    3.700000    0.747129    0.854068    1.269412
    3.800000    0.828969    0.914759    1.348915
    3.900000    0.985320    1.150138    1.595470
    4.000000    1.202098    1.386758    1.931918
    4.100000    1.411630    1.526202    2.279847
    4.200000    1.596211    1.687589    2.611979
    4.300000    1.716803    1.919623    2.818578
    4.400000    1.833086    2.286748    2.993789
    4.500000    1.984261    2.657968    3.134821
    4.600000    2.116574    2.921307    3.188130
    4.700000    2.256041    3.114899    3.291941
    4.800000    2.459450    3.275102    3.546129
    4.900000    2.715267    3.416895    3.959910
    5.000000    2.945668    3.830615    4.335031
    5.100000    3.227567    4.207031    4.529978
    5.200000    3.474581    4.346115    4.694622
    5.300000    3.616715    4.501349    4.844900
    5.400000    3.830878    4.667493    4.932431
    5.500000    4.050173    4.845235    5.020959
    5.600000    4.275038    5.101186    5.080511
    5.700000    4.444543    5.328567    5.162834
```

### At 300 K, pattern 2, forward

The least gap on the mesh is 2.2263 eV. VASP printed these diagonal components:

```
  frequency dependent IMAGINARY DIELECTRIC FUNCTION (independent particle, no local field effects) density-density
     E(ev)      X         Y         Z
    2.000000    0.000000    0.000000    0.000000
    2.100000    0.000000    0.000000    0.000000
    2.200000    0.000000    0.000001    0.000000
    2.300000    0.000039    0.000062    0.000056
    2.400000    0.000917    0.001204    0.001376
    2.500000    0.007541    0.008237    0.010676
    2.600000    0.023952    0.028345    0.032425
    2.700000    0.033541    0.044441    0.056232
    2.800000    0.044794    0.058449    0.079611
    2.900000    0.068953    0.084989    0.111333
    3.000000    0.116702    0.132703    0.190919
    3.100000    0.177673    0.198681    0.306105
    3.200000    0.222385    0.302423    0.500042
    3.300000    0.295323    0.379048    0.784501
    3.400000    0.427196    0.445644    0.914031
    3.500000    0.569448    0.588841    0.885321
    3.600000    0.631244    0.665697    0.873082
    3.700000    0.718998    0.667677    1.007601
    3.800000    0.853103    0.713438    1.173273
    3.900000    0.893127    0.868131    1.360878
    4.000000    0.996330    1.068005    1.592528
    4.100000    1.142589    1.261932    1.776588
    4.200000    1.243127    1.549163    1.991444
    4.300000    1.397704    1.752606    2.245902
    4.400000    1.558075    1.893931    2.510679
    4.500000    1.660076    2.176805    2.697272
    4.600000    1.843528    2.445995    2.912645
    4.700000    2.031170    2.620614    3.155330
    4.800000    2.162470    2.777372    3.334711
    4.900000    2.338641    3.159959    3.603254
    5.000000    2.697447    3.656501    3.922747
    5.100000    3.082936    3.981240    4.112675
    5.200000    3.370736    4.326733    4.219613
    5.300000    3.551753    4.668158    4.337759
    5.400000    3.746516    4.807358    4.532669
    5.500000    3.963416    4.931371    4.651001
    5.600000    4.103442    5.126979    4.708830
    5.700000    4.273825    5.182065    4.889008
```

### At 300 K, pattern 2, reversed

The least gap on the mesh is 2.3559 eV. VASP printed these diagonal components:

```
  frequency dependent IMAGINARY DIELECTRIC FUNCTION (independent particle, no local field effects) density-density
     E(ev)      X         Y         Z
    2.000000    0.000000    0.000000    0.000000
    2.100000    0.000003    0.000006    0.000015
    2.200000    0.000257    0.000594    0.001474
    2.300000    0.003915    0.010063    0.022186
    2.400000    0.012380    0.030882    0.056706
    2.500000    0.032064    0.037006    0.062817
    2.600000    0.097324    0.065667    0.119866
    2.700000    0.159286    0.127431    0.152692
    2.800000    0.199301    0.171843    0.183507
    2.900000    0.210832    0.167823    0.258503
    3.000000    0.260863    0.259992    0.377243
    3.100000    0.289355    0.318034    0.515065
    3.200000    0.383413    0.340137    0.699906
    3.300000    0.495906    0.408528    0.855850
    3.400000    0.659898    0.493732    0.987833
    3.500000    0.871399    0.614717    1.157448
    3.600000    0.969084    0.696542    1.331656
    3.700000    1.039774    0.822558    1.531523
    3.800000    1.130145    0.942837    1.704130
    3.900000    1.262476    1.130648    1.904042
    4.000000    1.319368    1.307458    2.072316
    4.100000    1.411749    1.483762    2.256125
    4.200000    1.531377    1.749718    2.404312
    4.300000    1.584043    1.897935    2.597651
    4.400000    1.664607    1.926392    2.781535
    4.500000    1.799165    2.059917    3.036867
    4.600000    1.977814    2.346707    3.306453
    4.700000    2.249787    2.676816    3.479679
    4.800000    2.453195    2.937579    3.607428
    4.900000    2.681963    3.259399    3.785274
    5.000000    3.022017    3.657696    4.068587
    5.100000    3.298500    4.011790    4.333169
    5.200000    3.537585    4.330864    4.554920
    5.300000    3.831431    4.650986    4.804559
    5.400000    3.969292    4.800453    5.070902
    5.500000    4.142573    4.991331    5.247944
    5.600000    4.287626    5.174175    5.208642
    5.700000    4.477391    5.427527    5.282124
```

### The onset and the weight

VASP's data file has the same curves more finely. Averaged over the three directions, over steps of 0.02 eV, and over each pair of arrangements, they are:

```
E (eV), at rest, pattern 1, pattern 2
2.16 0.0000 0.0000 0.0001
2.18 0.0000 0.0000 0.0002
2.20 0.0000 0.0000 0.0004
2.22 0.0000 0.0000 0.0008
2.24 0.0000 0.0001 0.0015
2.26 0.0000 0.0002 0.0025
2.28 0.0000 0.0003 0.0041
2.30 0.0000 0.0005 0.0061
2.32 0.0000 0.0007 0.0085
2.34 0.0000 0.0011 0.0110
2.36 0.0000 0.0016 0.0135
2.38 0.0000 0.0023 0.0156
2.40 0.0000 0.0032 0.0172
2.42 0.0000 0.0045 0.0184
2.44 0.0000 0.0062 0.0195
2.46 0.0000 0.0086 0.0208
2.48 0.0000 0.0116 0.0230
2.50 0.0000 0.0151 0.0265
2.52 0.0000 0.0190 0.0314
2.54 0.0000 0.0228 0.0378
2.56 0.0000 0.0262 0.0453
2.58 0.0000 0.0289 0.0533
2.60 0.0000 0.0308 0.0612
2.62 0.0000 0.0324 0.0688
2.64 0.0000 0.0339 0.0758
2.66 0.0000 0.0360 0.0825
2.68 0.0000 0.0393 0.0890
2.70 0.0000 0.0441 0.0956
2.72 0.0000 0.0505 0.1022
2.74 0.0000 0.0585 0.1086
2.76 0.0000 0.0676 0.1143
2.78 0.0000 0.0774 0.1190
2.80 0.0001 0.0871 0.1229
2.82 0.0002 0.0963 0.1263
2.84 0.0005 0.1047 0.1301
2.86 0.0010 0.1122 0.1349
2.88 0.0021 0.1192 0.1416
2.90 0.0039 0.1260 0.1505
2.92 0.0070 0.1332 0.1618
2.94 0.0115 0.1413 0.1752
2.96 0.0179 0.1504 0.1903
2.98 0.0263 0.1606 0.2065
3.00 0.0368 0.1722 0.2231
3.02 0.0489 0.1850 0.2395
3.04 0.0624 0.1993 0.2553
3.06 0.0768 0.2151 0.2704
3.08 0.0913 0.2321 0.2854
3.10 0.1054 0.2499 0.3009
3.12 0.1184 0.2679 0.3178
3.14 0.1297 0.2853 0.3368
3.16 0.1390 0.3018 0.3582
3.18 0.1462 0.3172 0.3822
3.20 0.1516 0.3318 0.4081
3.22 0.1559 0.3462 0.4352
3.24 0.1602 0.3612 0.4624
3.26 0.1660 0.3773 0.4886
3.28 0.1741 0.3952 0.5134
3.30 0.1849 0.4152 0.5365
3.32 0.1978 0.4375 0.5585
3.34 0.2111 0.4626 0.5803
3.36 0.2228 0.4905 0.6033
3.38 0.2311 0.5211 0.6281
3.40 0.2356 0.5537 0.6548
3.42 0.2369 0.5872 0.6827
3.44 0.2368 0.6199 0.7106
3.46 0.2376 0.6506 0.7369
3.48 0.2410 0.6784 0.7605
3.50 0.2482 0.7032 0.7810
3.52 0.2593 0.7259 0.7987
3.54 0.2744 0.7476 0.8144
3.56 0.2936 0.7695 0.8294
3.58 0.3174 0.7922 0.8447
3.60 0.3466 0.8160 0.8613
3.62 0.3813 0.8405 0.8795
3.64 0.4211 0.8653 0.8991
3.66 0.4645 0.8898 0.9201
3.68 0.5089 0.9139 0.9420
3.70 0.5518 0.9374 0.9647
3.72 0.5910 0.9605 0.9880
3.74 0.6255 0.9833 1.0117
3.76 0.6558 1.0062 1.0359
3.78 0.6830 1.0297 1.0606
3.80 0.7088 1.0547 1.0862
3.82 0.7340 1.0819 1.1133
3.84 0.7589 1.1124 1.1420
3.86 0.7829 1.1467 1.1724
3.88 0.8050 1.1847 1.2041
3.90 0.8247 1.2257 1.2365
3.92 0.8419 1.2682 1.2689
3.94 0.8578 1.3105 1.3007
3.96 0.8741 1.3510 1.3317
3.98 0.8932 1.3890 1.3622
4.00 0.9171 1.4244 1.3927
4.02 0.9472 1.4581 1.4235
4.04 0.9833 1.4912 1.4550
4.06 1.0239 1.5251 1.4874
4.08 1.0667 1.5607 1.5208
4.10 1.1092 1.5983 1.5555
4.12 1.1500 1.6377 1.5917
4.14 1.1896 1.6786 1.6294
4.16 1.2302 1.7201 1.6679
4.18 1.2752 1.7617 1.7067
4.20 1.3281 1.8029 1.7448
4.22 1.3906 1.8431 1.7815
4.24 1.4617 1.8820 1.8165
4.26 1.5381 1.9196 1.8499
4.28 1.6145 1.9560 1.8818
4.30 1.6862 1.9918 1.9126
4.32 1.7501 2.0279 1.9423
4.34 1.8054 2.0652 1.9711
4.36 1.8531 2.1047 1.9992
4.38 1.8946 2.1464 2.0272
4.40 1.9309 2.1900 2.0560
4.42 1.9618 2.2347 2.0864
4.44 1.9868 2.2792 2.1194
4.46 2.0054 2.3225 2.1557
4.48 2.0174 2.3639 2.1955
4.50 2.0235 2.4032 2.2385
4.52 2.0247 2.4402 2.2840
4.54 2.0222 2.4753 2.3309
4.56 2.0181 2.5085 2.3782
4.58 2.0160 2.5400 2.4254
4.60 2.0210 2.5705 2.4722
4.62 2.0392 2.6004 2.5187
4.64 2.0768 2.6308 2.5653
4.66 2.1379 2.6625 2.6119
4.68 2.2234 2.6964 2.6579
4.70 2.3298 2.7330 2.7020
4.72 2.4493 2.7723 2.7431
4.74 2.5712 2.8142 2.7804
4.76 2.6835 2.8582 2.8141
4.78 2.7769 2.9039 2.8461
4.80 2.8461 2.9508 2.8791
4.82 2.8917 2.9989 2.9161
4.84 2.9189 3.0480 2.9598
4.86 2.9359 3.0983 3.0117
4.88 2.9508 3.1503 3.0717
4.90 2.9697 3.2047 3.1384
4.92 2.9957 3.2618 3.2099
4.94 3.0286 3.3220 3.2839
4.96 3.0663 3.3851 3.3586
4.98 3.1067 3.4500 3.4324
5.00 3.1488 3.5153 3.5040
5.02 3.1931 3.5791 3.5723
5.04 3.2409 3.6395 3.6366
5.06 3.2926 3.6954 3.6964
5.08 3.3465 3.7464 3.7516
5.10 3.3990 3.7934 3.8032
5.12 3.4460 3.8375 3.8526
5.14 3.4853 3.8801 3.9015
5.16 3.5188 3.9221 3.9515
5.18 3.5523 3.9637 4.0033
5.20 3.5931 4.0045 4.0568
5.22 3.6474 4.0441 4.1110
5.24 3.7167 4.0822 4.1645
5.26 3.7970 4.1190 4.2157
5.28 3.8812 4.1550 4.2635
5.30 3.9623 4.1910 4.3072
5.32 4.0367 4.2274 4.3471
5.34 4.1060 4.2641 4.3839
5.36 4.1753 4.3007 4.4189
5.38 4.2500 4.3364 4.4533
5.40 4.3318 4.3702 4.4879
5.42 4.4177 4.4018 4.5231
5.44 4.5006 4.4314 4.5585
5.46 4.5722 4.4595 4.5930
5.48 4.6268 4.4870 4.6252
5.50 4.6632 4.5151 4.6544
5.52 4.6849 4.5443 4.6802
5.54 4.6984 4.5752 4.7033
5.56 4.7100 4.6080 4.7247
5.58 4.7252 4.6427 4.7460
5.60 4.7467 4.6792 4.7684
5.62 4.7762 4.7175 4.7932
5.64 4.8141 4.7574 4.8210
5.66 4.8596 4.7983 4.8519
5.68 4.9109 4.8395 4.8858
5.70 4.9644 4.8799 4.9221
5.72 5.0149 4.9185 4.9596
```

Each is summed from zero, a row standing for 0.01 eV on either side, and the table gives the photon energy by which the area reaches each value. Areas are used since the mesh leaves spikes in the curve itself.

| Area under ε₂ from zero (eV) | Reached at rest by (eV) | At 300 K, pattern 1 (eV) | At 300 K, pattern 2 (eV) | Shift (meV) |
| --- | --- | --- | --- | --- |
| 0.01 | 3.111 | 2.756 | 2.633 | −417 ± 61 |
| 0.03 | 3.251 | 2.944 | 2.826 | −366 ± 59 |
| 0.1 | 3.560 | 3.232 | 3.147 | −370 ± 43 |
| 0.3 | 3.903 | 3.584 | 3.502 | −360 ± 41 |
| 1 | 4.431 | 4.162 | 4.120 | −290 ± 21 |
| 3 | 5.175 | 4.960 | 4.961 | −214 ± 1 |

The area in each window, in eV, shows how the motion changes the absorption there.

| Window (eV) | At rest | At 300 K |
| --- | --- | --- |
| 2.0 to 2.5 | 0.0000 | 0.0022 ± 0.0013 |
| 2.5 to 3.0 | 0.0018 | 0.0464 ± 0.0086 |
| 3.0 to 3.5 | 0.0821 | 0.2193 ± 0.0209 |
| 3.5 to 4.0 | 0.3008 | 0.5162 ± 0.0069 |
| 4.0 to 4.5 | 0.7534 | 0.9287 ± 0.0208 |
| 4.5 to 5.0 | 1.2737 | 1.4230 ± 0.0177 |
| 5.0 to 5.5 | 1.9199 | 2.0570 ± 0.0181 |

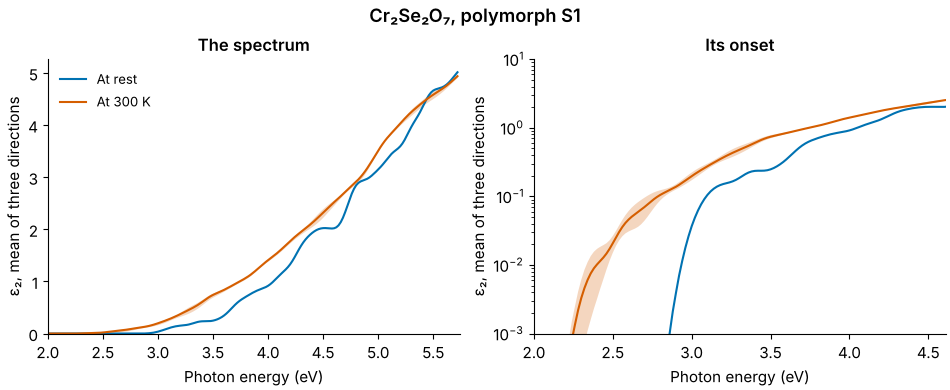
The imaginary part of the permittivity in a supercell of 88 atoms, at rest and displaced as at 300 K, on a linear and a logarithmic scale. The shading spans the two pairs of arrangements. Both curves have the same Gaussian smearing of 0.1 eV.

### Limits

The mesh's least gap at rest is 2.95 eV, against 2.92 eV at the wave vectors where the gap's shift is followed. A mesh this coarse can leave false peaks in either curve, and no finer one was tried.

The smallest areas can follow the smearing's tail and each arrangement's outermost levels, whose least gaps on the mesh are 2.45, 2.36, 2.23 and 2.36 eV. Those depend on the supercell's size, so these shifts aren't the gap's.

Electrons and holes don't interact, the gap is that of r²SCAN+rVV10+U, and spin–orbit coupling, thermal expansion and polar waves longer than the supercell are left out.

The bars are half the difference between two pairs of arrangements, and at least one in the last digit. They cover sampling alone, and two pairs can agree by chance.

These arrangements are among those used for the gap against temperature, so agreement with its shifts is no independent check.

The displacements are those of PET-MAD's harmonic phonons, and DFT's restoring work on them is 1.33 times the harmonic one.

### Wall time and hardware

VASP, r²SCAN+rVV10+U with spin, self-consistent density and optical spectrum of a supercell of 88 atoms: a median of 77 min of wall time each (51 to 117 over 5 runs, to the nearest minute), on 60 virtual x86-64 CPUs of shared hosts, with one rank on each or on every other one
